# Inelastic neutron scattering: Mg5Zn8Sn5O4F28, polymorph F1

The nominal charges in Mg5Zn8Sn5O4F28 are Mg +2, Zn +2, Sn +2, O -2 and F -1.

The phonons here are calculated in the learned interatomic potential that was used for the structure search.

A neutron that creates a phonon loses that phonon's energy, so the scattering at each momentum transfer Q maps the spectrum. For one mode of angular frequency ω and eigenvector e, the strength is |Σ b·exp(−Q·U·Q/2)·(Q·e)/√m|²·(n + 1)·ħ/(2ω). Σ runs over the primitive cell's N atoms, b is the natural element's coherent scattering length in pymatgen's table, U the atom's mean square displacement, m its mass and n the mode's occupation. The dynamical matrix is taken at Q with the atoms' positions in its phases, so e already holds the phase factor through which the atoms interfere. S(Q, E) is the sum of the strengths in an energy bin, averaged over the directions of Q, and divided by N and by the bin's width. Modes under 0.1 THz are left out.

Polymorph F1's values are those of ordering F1-1 (P1, 50 atoms) alone. It stands for 100% of the weight at 300 K, which is its own and that of any other orderings that weren't calculated and are assigned to it. It is periodic, so disorder among the sites isn't included.

## Polymorph F1

The phonons are the learned potential's, from a supercell of 3400 atoms. In each of 40 shells of Q, 0.25 1/Å thick, 100 vectors were drawn at random. The table gives S(Q, E) in thousandths of fm² per meV and atom, averaged over ranges of Q in 1/Å. Empty rows are skipped. Below the optical modes the scattering comes from few of the vectors, and is the least sure. Warming fills the low modes, but its thermal factor also weakens every one-phonon line, so the warm spectrum can lie under the cold one at high energies.

| Energy (meV) | 20 K, Q 0 to 2 | 20 K, Q 2 to 4 | 20 K, Q 4 to 6 | 20 K, Q 6 to 8 | 20 K, Q 8 to 10 | 300 K, Q 2 to 10 |
| --- | --- | --- | --- | --- | --- | --- |
| 0.0 to 2.0 | 0.2 | 5.0 | 14.7 | 24.6 | 46.1 | 141.7 |
| 2.0 to 4.0 | 1.1 | 20.9 | 40.4 | 81.5 | 126.8 | 274.2 |
| 4.0 to 6.0 | 2.2 | 25.7 | 61.4 | 128.1 | 172.7 | 286.0 |
| 6.0 to 8.0 | 2.0 | 25.3 | 54.3 | 115.6 | 155.4 | 206.0 |
| 8.0 to 10.0 | 1.9 | 25.3 | 55.7 | 115.8 | 160.3 | 173.3 |
| 10.0 to 12.0 | 1.8 | 22.5 | 51.1 | 103.8 | 146.5 | 133.1 |
| 12.0 to 14.0 | 1.9 | 24.6 | 55.8 | 109.4 | 152.4 | 124.1 |
| 14.0 to 16.0 | 2.2 | 28.3 | 70.4 | 129.1 | 175.5 | 131.2 |
| 16.0 to 18.0 | 2.4 | 30.8 | 74.7 | 133.1 | 191.2 | 128.6 |
| 18.0 to 20.0 | 2.5 | 32.3 | 76.6 | 139.3 | 191.0 | 122.6 |
| 20.0 to 22.0 | 2.4 | 27.7 | 67.7 | 126.7 | 170.8 | 102.3 |
| 22.0 to 24.0 | 2.2 | 23.0 | 56.5 | 105.1 | 140.4 | 81.0 |
| 24.0 to 26.0 | 2.1 | 20.7 | 49.7 | 89.9 | 125.0 | 68.9 |
| 26.0 to 28.0 | 2.1 | 18.3 | 42.9 | 79.8 | 110.2 | 58.5 |
| 28.0 to 30.0 | 1.9 | 15.2 | 37.0 | 66.2 | 94.7 | 47.7 |
| 30.0 to 32.0 | 2.3 | 17.2 | 43.5 | 78.7 | 109.7 | 54.5 |
| 32.0 to 34.0 | 1.7 | 12.7 | 33.1 | 59.9 | 84.0 | 40.6 |
| 34.0 to 36.0 | 1.8 | 14.3 | 35.2 | 64.0 | 87.4 | 42.0 |
| 36.0 to 38.0 | 1.7 | 11.9 | 29.3 | 53.5 | 78.6 | 35.4 |
| 38.0 to 40.0 | 1.7 | 10.3 | 26.7 | 49.6 | 71.5 | 31.4 |
| 40.0 to 42.0 | 1.9 | 10.8 | 27.7 | 49.2 | 72.5 | 31.5 |
| 42.0 to 44.0 | 1.2 | 7.0 | 18.4 | 33.7 | 46.4 | 20.9 |
| 44.0 to 46.0 | 1.1 | 7.2 | 19.0 | 32.4 | 49.8 | 21.3 |
| 46.0 to 48.0 | 1.3 | 8.3 | 22.1 | 38.1 | 57.6 | 24.5 |
| 48.0 to 50.0 | 1.1 | 6.4 | 18.4 | 30.5 | 45.4 | 19.4 |
| 50.0 to 52.0 | 1.1 | 6.4 | 18.5 | 29.8 | 46.3 | 19.1 |
| 52.0 to 54.0 | 1.3 | 6.6 | 18.9 | 30.2 | 50.7 | 20.1 |
| 54.0 to 56.0 | 1.0 | 5.2 | 13.5 | 21.8 | 36.1 | 14.3 |
| 56.0 to 58.0 | 0.9 | 4.6 | 12.7 | 21.3 | 34.7 | 13.4 |
| 58.0 to 60.0 | 1.4 | 5.7 | 15.4 | 25.6 | 41.9 | 16.2 |
| 60.0 to 62.0 | 1.2 | 4.4 | 12.8 | 20.8 | 33.5 | 13.0 |
| 62.0 to 64.0 | 1.4 | 5.1 | 14.5 | 23.2 | 37.6 | 14.7 |
| 64.0 to 66.0 | 1.2 | 4.2 | 11.5 | 18.7 | 30.0 | 11.6 |
| 66.0 to 68.0 | 0.9 | 3.5 | 9.8 | 15.5 | 24.4 | 9.5 |
| 68.0 to 70.0 | 0.5 | 2.2 | 5.8 | 9.6 | 15.7 | 6.0 |
| 70.0 to 72.0 | 0.4 | 1.3 | 3.9 | 7.0 | 10.4 | 4.1 |
| 72.0 to 74.0 | 0.4 | 1.5 | 4.5 | 7.6 | 11.5 | 4.4 |
| 74.0 to 76.0 | 0.5 | 2.2 | 5.6 | 9.2 | 14.9 | 5.7 |
| 76.0 to 78.0 | 0.3 | 0.9 | 2.8 | 5.2 | 7.0 | 2.7 |

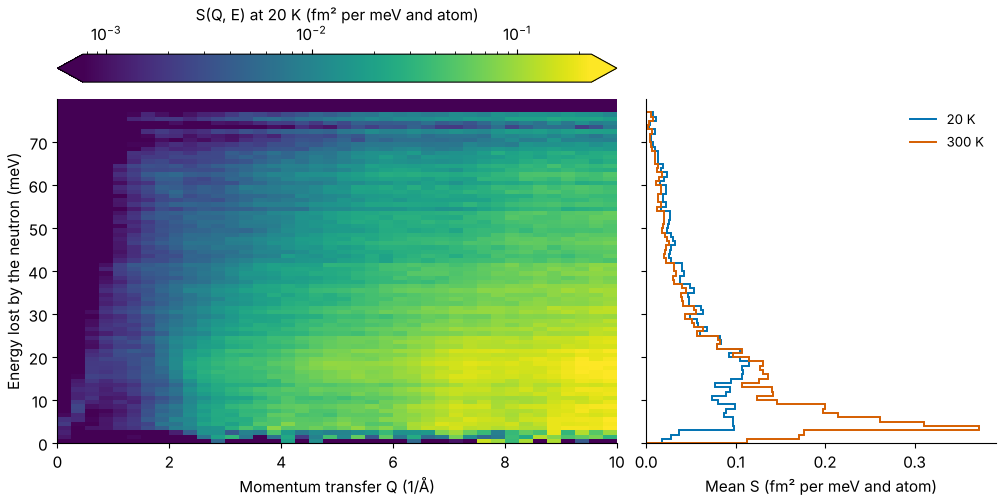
The coherent one-phonon scattering by a powder of F1 at 20 K (left, on a logarithmic scale), and its mean over Q from 2 to 10 1/Å at two temperatures (right). The speckle comes from sampling 100 vectors in each shell of Q.

These are the peaks of the mean spectrum at 20 K. A peak is a bin, 1.00 meV wide, that stands over three combined standard errors above the dip between it and any higher one. The search starts after the first bin that lies wholly above 0.1 THz, and at most the ten highest are listed.

| Energy (meV) | THz | S (fm² per meV and atom) | Standard error of S over ten batches of directions |
| --- | --- | --- | --- |
| 8.5 | 2.05 | 0.0988 | ±0.0013 |
| 12.5 | 3.02 | 0.0939 | ±0.0015 |
| 18.5 | 4.47 | 0.1150 | ±0.0017 |
| 21.5 | 5.20 | 0.1045 | ±0.0014 |
| 23.5 | 5.68 | 0.0837 | ±0.0008 |
| 26.5 | 6.41 | 0.0679 | ±0.0008 |
| 30.5 | 7.37 | 0.0632 | ±0.0008 |
| 35.5 | 8.58 | 0.0539 | ±0.0008 |
| 39.5 | 9.55 | 0.0418 | ±0.0007 |
| 46.5 | 11.24 | 0.0326 | ±0.0004 |

## Limits

As a test, six supercells were drawn from the harmonic phonons' own distribution of displacements, with zero-point motion. This is the rms force that the harmonic constants miss in them, as a share of the whole, at the first of 100, 300 and 600 K where it passes 40%. The test's supercell is smaller than the phonons', and has harmonic constants of its own. A large share need not shift an element's mean frequency much.

| T (K) | All atoms of F1 | O | F | Mg | Zn | Sn |
| --- | --- | --- | --- | --- | --- | --- |
| 300 | 39% | 29% | 40% | 32% | 45% | 43% |
| 600 | 56% | 39% | 56% | 42% | 60% | 67% |

The bars cover the sampling alone. Incoherent scattering, absorption, scattering by several phonons and the modes' widths are left out, as is which Q and E an instrument can reach. In F1 56% of the rms force at 600 K isn't harmonic, so its values at that temperature and above are rough. For Zn in F1 45% of the rms force isn't harmonic at 300 K, so that element's motion is rough from there. No separate long-range electric term is added to the phonons, so the splitting of longitudinal from transverse optical modes is missing at Γ and rough near it.
